# Thermal conductivity of the lattice: Be6Si2SeCl24, polymorph F2

The DFT runs are in VASP (r²SCAN+rVV10).

The nominal charges in Be6Si2SeCl24 are Be +2, Si +4, Se +4 and Cl -1.

The phonons here are calculated in the learned interatomic potential that was used for the structure search.

Phonons carry heat in two ways. Each mode travels as a particle until it is scattered, which gives κ = Σ c·v·v·τ/V from its heat capacity c, group velocity v and lifetime τ. Where branches lie closer together than their widths, heat also passes between them like a wave. That second part, the coherence, comes from the terms of the Green–Kubo formula that join two different branches at one wave vector, each weighted by a Lorentzian of their difference in frequency with the sum of their widths. It is negligible in simple crystals, but its share grows with temperature, and it can dominate in large or soft cells. Both need the modes' widths, and so the cubic part of the energy.

Polymorph F2's values are those of ordering F2-1 (P1, 33 atoms) alone. It stands for 100% of the weight at 300 K, which is its own and that of any other orderings that weren't calculated and are assigned to it. It is periodic, so disorder among the sites isn't included.

## Polymorph F2

The structure (33 atoms in the primitive cell) is at rest in the potential, and its harmonic constants come from a supercell of 1782 atoms.

### How anharmonic it is

Six supercells were drawn at each temperature from the harmonic phonons' own distribution of displacements, with zero-point motion and without modes under 0.3 THz. The measure is the rms of the force that the harmonic constants miss, over the rms of the whole force. The test's supercell is smaller than the phonons', and has harmonic constants of its own. Perturbation theory is taken here to be rough where that passes 0.4.

| T (K) | All atoms | Be | Si | Cl | Se |
| --- | --- | --- | --- | --- | --- |
| 100 | 0.214 | 0.240 | 0.159 | 0.226 | 0.188 |
| 300 | 0.350 | 0.274 | 0.279 | 0.388 | 0.422 |
| 600 | 0.504 | 0.376 | 0.366 | 0.555 | 0.539 |

### Third-order force constants

Each atom of the primitive cell was moved by ±0.03 Å along each axis, together with each atom within 6.21 Å of it, in a supercell of 132 atoms. That took 51,228 supercells. From the force F on a third atom, Φ = −[F(+,+) − F(+,−) − F(−,+) + F(−,−)]/(4h²), where h is the step. The constants were kept for the 30,057 ordered sets of three atoms, the first in the primitive cell, that all lie within that range of one another. They should not depend on the order of the three, and averaging over the orders changed them by 0.29%. They should also sum to zero over any one atom, since moving the whole crystal costs nothing. The cut-off breaks that rule slightly, and restoring it changed them by 0.49%.

### Widths

A mode decays into two others, or merges with one, at a rate given by the golden rule, and its width is that rate over 2π. The sum runs over a mesh of 160 wave vectors, of which 82 are distinct, with tetrahedra for the conservation of energy. Natural isotopes add a width that doesn't depend on temperature. Widths here are full widths in THz, and a lifetime is τ = 1/(2π × width). These are the optical modes at Γ. The rule fails for a mode that is wider than its frequency, and overstates the isotopes' width in a flat branch. No separate long-range electric term is added to the phonons, so the splitting of longitudinal from transverse optical modes is missing at Γ and rough near it.

| Mode | THz | Width at 100 K | 300 K | 600 K | From isotopes | Lifetime at 300 K (ps) |
| --- | --- | --- | --- | --- | --- | --- |
| 4 | 0.90 | 0.0172 | 0.0541 | 0.1087 | 0.0001 | 2.94 |
| 5 | 0.92 | 0.0146 | 0.0461 | 0.0927 | 0.0001 | 3.44 |
| 6 | 1.00 | 0.0145 | 0.0454 | 0.0913 | 0.0002 | 3.49 |
| 7 | 1.11 | 0.0136 | 0.0430 | 0.0864 | 0.0002 | 3.69 |
| 8 | 1.14 | 0.0146 | 0.0459 | 0.0924 | 0.0002 | 3.45 |
| 9 | 1.21 | 0.0174 | 0.0548 | 0.1102 | 0.0003 | 2.89 |
| 10 | 1.39 | 0.0122 | 0.0389 | 0.0782 | 0.0007 | 4.02 |
| 11 | 1.46 | 0.0157 | 0.0501 | 0.1009 | 0.0007 | 3.13 |
| 12 | 1.50 | 0.0167 | 0.0523 | 0.1051 | 0.0009 | 2.99 |
| 13 | 1.56 | 0.0153 | 0.0485 | 0.0977 | 0.0011 | 3.21 |
| 14 | 1.58 | 0.0186 | 0.0600 | 0.1210 | 0.0010 | 2.61 |
| 15 | 1.61 | 0.0133 | 0.0418 | 0.0840 | 0.0015 | 3.68 |
| 16 | 1.69 | 0.0174 | 0.0556 | 0.1120 | 0.0013 | 2.80 |
| 17 | 1.74 | 0.0178 | 0.0568 | 0.1143 | 0.0010 | 2.75 |
| 18 | 1.83 | 0.0216 | 0.0709 | 0.1433 | 0.0014 | 2.20 |
| 19 | 1.86 | 0.0281 | 0.0908 | 0.1833 | 0.0018 | 1.72 |
| 20 | 1.90 | 0.0211 | 0.0666 | 0.1340 | 0.0012 | 2.35 |
| 21 | 1.92 | 0.0382 | 0.1247 | 0.2518 | 0.0017 | 1.26 |
| 22 | 1.98 | 0.0372 | 0.1158 | 0.2326 | 0.0016 | 1.36 |
| 23 | 2.06 | 0.0322 | 0.1021 | 0.2057 | 0.0033 | 1.51 |
| 24 | 2.10 | 0.0463 | 0.1471 | 0.2961 | 0.0018 | 1.07 |
| 25 | 2.11 | 0.0505 | 0.1566 | 0.3145 | 0.0021 | 1.00 |
| 26 | 2.31 | 0.0529 | 0.1640 | 0.3293 | 0.0018 | 0.960 |
| 27 | 2.68 | 0.0637 | 0.1943 | 0.3896 | 0.0006 | 0.817 |
| 28 | 2.70 | 0.0754 | 0.2305 | 0.4621 | 0.0008 | 0.688 |
| 29 | 3.25 | 0.0610 | 0.1824 | 0.3652 | 0.0099 | 0.828 |
| 30 | 3.58 | 0.0405 | 0.1254 | 0.2539 | 0.0018 | 1.25 |
| 31 | 3.60 | 0.0344 | 0.1058 | 0.2139 | 0.0012 | 1.49 |
| 32 | 3.63 | 0.0488 | 0.1475 | 0.2975 | 0.0014 | 1.07 |
| 33 | 3.64 | 0.0524 | 0.1569 | 0.3155 | 0.0010 | 1.01 |
| 34 | 3.80 | 0.0360 | 0.1089 | 0.2186 | 0.0021 | 1.43 |
| 35 | 3.82 | 0.0167 | 0.0503 | 0.1014 | 0.0021 | 3.04 |
| 36 | 3.86 | 0.0374 | 0.1138 | 0.2289 | 0.0031 | 1.36 |
| 37 | 3.89 | 0.0282 | 0.0868 | 0.1749 | 0.0032 | 1.77 |
| 38 | 3.96 | 0.0636 | 0.1881 | 0.3762 | 0.0108 | 0.800 |
| 39 | 4.25 | 0.0349 | 0.1082 | 0.2196 | 0.0071 | 1.38 |
| 40 | 4.53 | 0.0457 | 0.1423 | 0.2861 | 0.0225 | 0.965 |
| 41 | 4.67 | 0.0547 | 0.1788 | 0.3614 | 0.0756 | 0.626 |
| 42 | 4.70 | 0.0428 | 0.1447 | 0.2933 | 0.0461 | 0.834 |
| 43 | 4.78 | 0.0467 | 0.1603 | 0.3253 | 0.0459 | 0.772 |
| 44 | 5.03 | 0.0183 | 0.0559 | 0.1123 | 0.0175 | 2.17 |
| 45 | 5.06 | 0.0378 | 0.1138 | 0.2301 | 0.0040 | 1.35 |
| 46 | 5.20 | 0.0355 | 0.1108 | 0.2254 | 0.0001 | 1.43 |
| 47 | 5.25 | 0.0105 | 0.0348 | 0.0709 | 0.0011 | 4.44 |
| 48 | 5.31 | 0.0082 | 0.0278 | 0.0569 | 0.0029 | 5.18 |
| 49 | 5.63 | 0.0138 | 0.0386 | 0.0769 | 0.0154 | 2.95 |
| 50 | 5.89 | 0.0160 | 0.0449 | 0.0895 | 0.0495 | 1.69 |
| 51 | 6.27 | 0.0066 | 0.0207 | 0.0430 | 0.0035 | 6.56 |
| 52 | 6.28 | 0.0066 | 0.0213 | 0.0445 | 0.0035 | 6.41 |
| 53 | 6.31 | 0.0072 | 0.0231 | 0.0482 | 0.0045 | 5.76 |
| 54 | 6.32 | 0.0067 | 0.0213 | 0.0443 | 0.0042 | 6.23 |
| 55 | 6.52 | 0.0459 | 0.1254 | 0.2507 | 0.0027 | 1.24 |
| 56 | 6.56 | 0.0651 | 0.1776 | 0.3555 | 0.0657 | 0.654 |
| 57 | 6.61 | 0.0414 | 0.1144 | 0.2307 | 0.0216 | 1.17 |
| 58 | 6.66 | 0.0486 | 0.1330 | 0.2666 | 0.0694 | 0.787 |
| 59 | 6.70 | 0.0384 | 0.1090 | 0.2204 | 0.0768 | 0.857 |
| 60 | 6.72 | 0.0326 | 0.0959 | 0.1956 | 0.0026 | 1.62 |
| 61 | 6.72 | 0.0352 | 0.1046 | 0.2141 | 0.0007 | 1.51 |
| 62 | 6.78 | 0.0440 | 0.1180 | 0.2355 | 0.3688 | 0.327 |
| 63 | 8.30 | 0.0133 | 0.0424 | 0.0870 | 0.0223 | 2.46 |
| 64 | 8.41 | 0.0114 | 0.0300 | 0.0595 | 0.4451 | 0.335 |
| 65 | 8.50 | 0.0167 | 0.1022 | 0.2253 | 0.0066 | 1.46 |
| 66 | 8.72 | 0.0038 | 0.0185 | 0.0421 | 0.0025 | 7.56 |
| 67 | 9.61 | 0.0213 | 0.1144 | 0.2496 | 0.0001 | 1.39 |
| 68 | 9.65 | 0.0299 | 0.1545 | 0.3340 | 0.0008 | 1.02 |
| 69 | 10.07 | 0.0091 | 0.0380 | 0.0822 | 0.0001 | 4.17 |
| 70 | 10.09 | 0.0067 | 0.0271 | 0.0594 | 0.0188 | 3.46 |
| 71 | 10.22 | 0.0088 | 0.0294 | 0.0640 | 0.0225 | 3.07 |
| 72 | 12.19 | 0.0050 | 0.0111 | 0.0215 | the rule fails | none |
| 73 | 12.58 | 0.0015 | 0.0048 | 0.0100 | the rule fails | none |
| 74 | 12.75 | 0.0065 | 0.0695 | 0.1667 | the rule fails | none |
| 75 | 12.77 | 0.0055 | 0.0582 | 0.1396 | the rule fails | none |
| 76 | 12.89 | 0.0590 | 0.1936 | 0.4063 | 0.0165 | 0.757 |
| 77 | 13.04 | 0.1322 | 0.3325 | 0.6644 | 0.0049 | 0.472 |
| 78 | 13.40 | 0.0790 | 0.2185 | 0.4457 | 0.0011 | 0.725 |
| 79 | 13.42 | 0.0722 | 0.2171 | 0.4495 | 0.0001 | 0.733 |
| 80 | 13.46 | 0.0556 | 0.1944 | 0.4127 | 0.0002 | 0.818 |
| 81 | 13.55 | 0.1288 | 0.3308 | 0.6643 | 0.0010 | 0.480 |
| 82 | 15.19 | 0.0358 | 0.1050 | 0.2138 | 0.0000 | 1.52 |
| 83 | 17.75 | 0.1006 | 0.2167 | 0.4132 | 0.0000 | 0.734 |
| 84 | 17.78 | 0.0596 | 0.1348 | 0.2597 | 0.0000 | 1.18 |
| 85 | 17.97 | 0.0806 | 0.1612 | 0.3032 | 0.0976 | 0.615 |
| 86 | 18.04 | 0.0618 | 0.1296 | 0.2457 | 0.0049 | 1.18 |
| 87 | 18.12 | 0.0497 | 0.1065 | 0.2028 | 0.0354 | 1.12 |
| 88 | 18.15 | 0.0446 | 0.0932 | 0.1765 | 0.0326 | 1.27 |
| 89 | 18.30 | 0.0417 | 0.1073 | 0.2109 | 0.0130 | 1.32 |
| 90 | 18.36 | 0.0555 | 0.1021 | 0.1884 | 0.0775 | 0.886 |
| 91 | 18.43 | 0.1359 | 0.2400 | 0.4387 | 0.0564 | 0.537 |
| 92 | 18.58 | 0.0204 | 0.0415 | 0.0781 | 0.0814 | 1.29 |
| 93 | 18.80 | 0.1620 | 0.2910 | 0.5325 | 0.0200 | 0.512 |
| 94 | 19.06 | 0.1405 | 0.2545 | 0.4664 | 0.0054 | 0.613 |
| 95 | 19.27 | 0.0878 | 0.1612 | 0.2963 | 0.0114 | 0.922 |
| 96 | 19.38 | 0.9565 | 1.5635 | 2.7993 | 0.0131 | 0.101 |
| 97 | 20.56 | 0.0190 | 0.0450 | 0.0865 | 0.0001 | 3.53 |
| 98 | 20.59 | 0.0186 | 0.0426 | 0.0815 | 0.0000 | 3.73 |
| 99 | 21.43 | 0.0090 | 0.0185 | 0.0346 | 0.0005 | 8.36 |

Over the whole mesh at 300 K, with the branches numbered by frequency and the means weighted by heat capacity:

| Branch | Mean THz | Heat capacity (kJ/(m³ K)) | Mean speed (km/s) | Mean width (THz) | Particle conductivity (mW/(m K)) |
| --- | --- | --- | --- | --- | --- |
| 1 | 0.71 | 17.2 | 0.999 | 0.0491 | 30.4 |
| 2 | 0.82 | 17.2 | 0.958 | 0.0480 | 31.0 |
| 3 | 0.94 | 17.1 | 0.841 | 0.0499 | 27.2 |
| 4 | 1.03 | 17.2 | 0.675 | 0.0490 | 11.1 |
| 5 | 1.11 | 17.2 | 0.582 | 0.0472 | 8.4 |
| 6 | 1.18 | 17.2 | 0.554 | 0.0467 | 9.9 |
| 7 | 1.26 | 17.2 | 0.519 | 0.0433 | 8.2 |
| 8 | 1.31 | 17.2 | 0.468 | 0.0435 | 5.9 |
| 9 | 1.38 | 17.2 | 0.461 | 0.0436 | 7.1 |
| 10 | 1.43 | 17.2 | 0.400 | 0.0448 | 4.2 |
| 11 | 1.48 | 17.2 | 0.351 | 0.0463 | 3.5 |
| 12 | 1.53 | 17.2 | 0.336 | 0.0484 | 3.0 |
| 13 | 1.57 | 17.2 | 0.308 | 0.0511 | 2.4 |
| 14 | 1.62 | 17.2 | 0.290 | 0.0544 | 2.0 |
| 15 | 1.66 | 17.2 | 0.265 | 0.0578 | 1.6 |
| 16 | 1.70 | 17.2 | 0.253 | 0.0617 | 1.4 |
| 17 | 1.75 | 17.2 | 0.297 | 0.0650 | 3.3 |
| 18 | 1.80 | 17.2 | 0.297 | 0.0734 | 1.9 |
| 19 | 1.84 | 17.2 | 0.426 | 0.0800 | 5.6 |
| 20 | 1.89 | 17.2 | 0.227 | 0.0932 | 0.7 |
| 21 | 1.93 | 17.1 | 0.233 | 0.0962 | 0.7 |
| 22 | 1.98 | 17.1 | 0.247 | 0.1035 | 0.7 |
| 23 | 2.03 | 17.1 | 0.208 | 0.1106 | 0.5 |
| 24 | 2.07 | 17.1 | 0.274 | 0.1181 | 1.9 |
| 25 | 2.12 | 17.1 | 0.333 | 0.1382 | 2.6 |
| 26 | 2.28 | 17.1 | 0.413 | 0.1619 | 3.1 |
| 27 | 2.44 | 17.1 | 1.158 | 0.1773 | 8.3 |
| 28 | 2.73 | 17.0 | 2.204 | 0.1671 | 65.8 |
| 29 | 3.17 | 16.9 | 0.993 | 0.1885 | 9.9 |
| 30 | 3.34 | 16.9 | 1.418 | 0.1599 | 42.7 |
| 31 | 3.39 | 16.9 | 0.897 | 0.1641 | 8.1 |
| 32 | 3.44 | 16.9 | 0.790 | 0.1916 | 5.4 |
| 33 | 3.60 | 16.8 | 1.025 | 0.1828 | 7.1 |
| 34 | 3.86 | 16.7 | 0.715 | 0.1359 | 7.2 |
| 35 | 3.93 | 16.7 | 1.179 | 0.1150 | 14.4 |
| 36 | 4.01 | 16.7 | 1.068 | 0.1172 | 12.6 |
| 37 | 4.08 | 16.7 | 0.886 | 0.1135 | 8.8 |
| 38 | 4.21 | 16.6 | 1.161 | 0.1060 | 31.9 |
| 39 | 4.41 | 16.6 | 0.886 | 0.1068 | 20.0 |
| 40 | 4.55 | 16.5 | 1.366 | 0.1099 | 42.7 |
| 41 | 4.63 | 16.5 | 0.598 | 0.1654 | 8.6 |
| 42 | 4.68 | 16.5 | 0.164 | 0.1883 | 0.8 |
| 43 | 4.74 | 16.5 | 0.322 | 0.1807 | 2.6 |
| 44 | 4.85 | 16.4 | 0.869 | 0.1509 | 14.7 |
| 45 | 4.97 | 16.4 | 1.807 | 0.1082 | 44.6 |
| 46 | 5.10 | 16.4 | 0.588 | 0.1213 | 10.0 |
| 47 | 5.45 | 16.2 | 1.301 | 0.0568 | 43.2 |
| 48 | 5.52 | 16.2 | 1.362 | 0.0586 | 47.9 |
| 49 | 5.68 | 16.1 | 0.617 | 0.1448 | 17.3 |
| 50 | 5.83 | 16.1 | 0.933 | 0.0891 | 28.4 |
| 51 | 6.04 | 16.0 | 1.092 | 0.0601 | 33.2 |
| 52 | 6.09 | 16.0 | 1.378 | 0.0422 | 42.9 |
| 53 | 6.14 | 16.0 | 0.999 | 0.0389 | 29.5 |
| 54 | 6.39 | 15.9 | 0.368 | 0.0458 | 4.3 |
| 55 | 6.44 | 15.8 | 0.971 | 0.0890 | 21.7 |
| 56 | 6.56 | 15.8 | 0.076 | 0.2656 | 0.0 |
| 57 | 6.59 | 15.8 | 0.074 | 0.2535 | 0.0 |
| 58 | 6.63 | 15.8 | 0.059 | 0.2927 | 0.0 |
| 59 | 6.65 | 15.7 | 0.178 | 0.2253 | 1.1 |
| 60 | 6.70 | 15.7 | 0.216 | 0.2991 | 1.6 |
| 61 | 6.77 | 15.7 | 0.284 | 0.3306 | 5.2 |
| 62 | 7.28 | 15.5 | 2.649 | 0.1533 | 54.4 |
| 63 | 8.18 | 15.0 | 1.668 | 0.1972 | 37.8 |
| 64 | 8.42 | 14.9 | 0.410 | 0.4188 | 3.1 |
| 65 | 8.70 | 14.7 | 0.789 | 0.0982 | 9.1 |
| 66 | 8.97 | 14.6 | 1.136 | 0.0892 | 20.4 |
| 67 | 9.43 | 14.3 | 0.964 | 0.1575 | 5.0 |
| 68 | 9.78 | 14.2 | 0.644 | 0.1386 | 2.7 |
| 69 | 10.00 | 14.0 | 0.434 | 0.1122 | 1.4 |
| 70 | 10.13 | 14.0 | 0.257 | 0.1281 | 0.5 |
| 71 | 10.20 | 13.9 | 0.096 | 0.2296 | 0.0 |
| 72 | 12.20 | 12.7 | 0.115 | the rule fails | 0.0 |
| 73 | 12.59 | 12.5 | 0.038 | the rule fails | 0.0 |
| 74 | 12.74 | 12.4 | 0.017 | the rule fails | 0.0 |
| 75 | 12.76 | 12.4 | 0.017 | the rule fails | 0.0 |
| 76 | 12.90 | 12.3 | 0.107 | 0.2658 | 0.0 |
| 77 | 13.07 | 12.2 | 0.225 | 0.3244 | 0.1 |
| 78 | 13.31 | 12.0 | 0.491 | 0.2101 | 0.9 |
| 79 | 13.36 | 12.0 | 0.328 | 0.2241 | 0.4 |
| 80 | 13.54 | 11.9 | 0.348 | 0.2259 | 0.4 |
| 81 | 13.59 | 11.8 | 0.220 | 0.2465 | 0.2 |
| 82 | 15.64 | 10.5 | 3.570 | 0.1501 | 60.4 |
| 83 | 17.09 | 9.6 | 4.145 | 0.2820 | 34.1 |
| 84 | 17.87 | 9.1 | 0.325 | 0.3346 | 0.3 |
| 85 | 17.99 | 9.0 | 0.298 | 0.2597 | 0.2 |
| 86 | 18.11 | 9.0 | 0.348 | 0.2095 | 0.6 |
| 87 | 18.22 | 8.9 | 0.391 | 0.1595 | 0.6 |
| 88 | 18.30 | 8.9 | 0.288 | 0.1878 | 0.3 |
| 89 | 18.39 | 8.8 | 0.379 | 0.1615 | 0.5 |
| 90 | 18.48 | 8.7 | 0.448 | 0.1560 | 0.7 |
| 91 | 18.62 | 8.7 | 0.477 | 0.1403 | 1.0 |
| 92 | 18.82 | 8.5 | 0.699 | 0.1580 | 1.8 |
| 93 | 19.01 | 8.4 | 0.925 | 0.1781 | 3.6 |
| 94 | 19.17 | 8.3 | 0.695 | 0.2183 | 1.4 |
| 95 | 19.35 | 8.2 | 0.949 | 0.5035 | 1.3 |
| 96 | 19.55 | 8.1 | 1.189 | 0.4130 | 3.1 |
| 97 | 20.24 | 7.7 | 2.616 | 0.1571 | 26.7 |
| 98 | 21.03 | 7.3 | 1.791 | 0.0320 | 43.1 |
| 99 | 21.47 | 7.0 | 0.688 | 0.0242 | 8.8 |

The heat capacity comes to 1.44 MJ/(m³ K), and the last column to 1.15 W/(m K). The mean mode moves at 0.71 km/s and has a width of 0.24 THz, against a mean spacing between branches of 21.68/99 = 0.22 THz. Weighted by the particle conductivity, the median speed is 2.23 km/s, the median lifetime 2.0 ps and the median mean free path 5.4 nm.

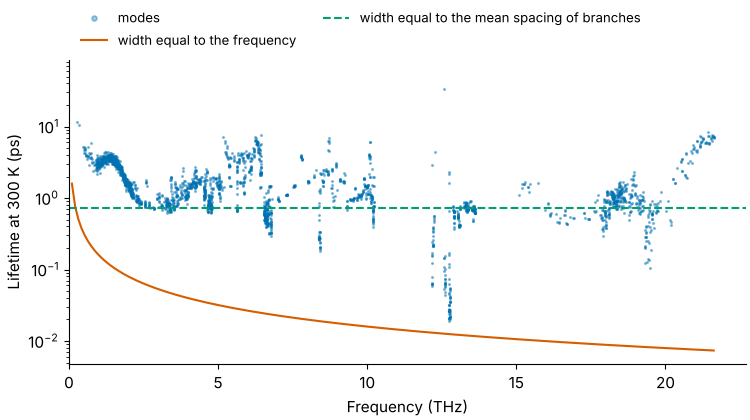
The lifetimes at 300 K of 2,500 modes of F2, picked at random from the mesh's distinct wave vectors. Modes below the dashed line overlap their neighbours, as do some above it where branches crowd. Below the solid line a mode would hardly oscillate, and none of those drawn lies there. The short lifetimes in flat branches from 12.2 THz up are probably artefacts of the rule for isotopes, which fails there.

### The conductivity

Conductivities are in W/(m K). x, y and z are the Cartesian axes in which the conventional cell's unit vectors are a = (1.000, 0.000, 0.000), b = (0.175, 0.985, 0.000), c = (0.040, 0.220, 0.975).

| T (K) | xx | yy | zz | yz | xz | xy | Mean as particles | Mean between branches | Mean in total | Width ÷ frequency, capped at 100%, mean by heat capacity |
| --- | --- | --- | --- | --- | --- | --- | --- | --- | --- | --- |
| 50 | 1.820 | 1.023 | 3.839 | 0.743 | 1.480 | 0.403 | 2.020 | 0.207 | 2.227 | 0.6% |
| 100 | 1.669 | 0.713 | 5.024 | 1.065 | 2.210 | 0.528 | 2.014 | 0.454 | 2.468 | 1.1% |
| 150 | 1.495 | 0.603 | 4.765 | 1.020 | 2.123 | 0.497 | 1.735 | 0.553 | 2.288 | 1.5% |
| 200 | 1.344 | 0.542 | 4.319 | 0.923 | 1.918 | 0.445 | 1.484 | 0.585 | 2.068 | 1.9% |
| 300 | 1.130 | 0.474 | 3.573 | 0.757 | 1.565 | 0.360 | 1.146 | 0.580 | 1.726 | 2.7% |
| 400 | 0.983 | 0.434 | 3.032 | 0.635 | 1.307 | 0.299 | 0.929 | 0.554 | 1.483 | 3.5% |
| 500 | 0.876 | 0.407 | 2.634 | 0.544 | 1.118 | 0.255 | 0.778 | 0.528 | 1.306 | 4.3% |
| 600 | 0.796 | 0.388 | 2.334 | 0.476 | 0.975 | 0.222 | 0.666 | 0.506 | 1.173 | 5.1% |
| 750 | 0.710 | 0.368 | 2.004 | 0.401 | 0.818 | 0.186 | 0.547 | 0.480 | 1.027 | 6.3% |
| 900 | 0.649 | 0.355 | 1.768 | 0.346 | 0.705 | 0.161 | 0.463 | 0.461 | 0.924 | 7.5% |

At 300 K the principal values are 0.299, 0.368 and 4.51, and the terms between branches give 34% of the mean. From 300 to 600 K the mean goes as T to the power −0.56, where particles with a classical heat capacity would give −1. The value at 50 K hangs on few modes, and is the least sure.

With the heat capacity C, the mean conductivity gives the diffusivity κ/C, which sets how fast a change of temperature spreads, and the effusivity √(κC), which sets how much heat a surface takes up.

| T (K) | κ (W/(m K)) | C (MJ/(m³ K)) | Diffusivity (mm²/s) | Effusivity (W √s/(m² K)) |
| --- | --- | --- | --- | --- |
| 100 | 2.47 | 0.873 | 2.83 | 1470 |
| 300 | 1.73 | 1.44 | 1.20 | 1580 |
| 600 | 1.17 | 1.63 | 0.721 | 1380 |

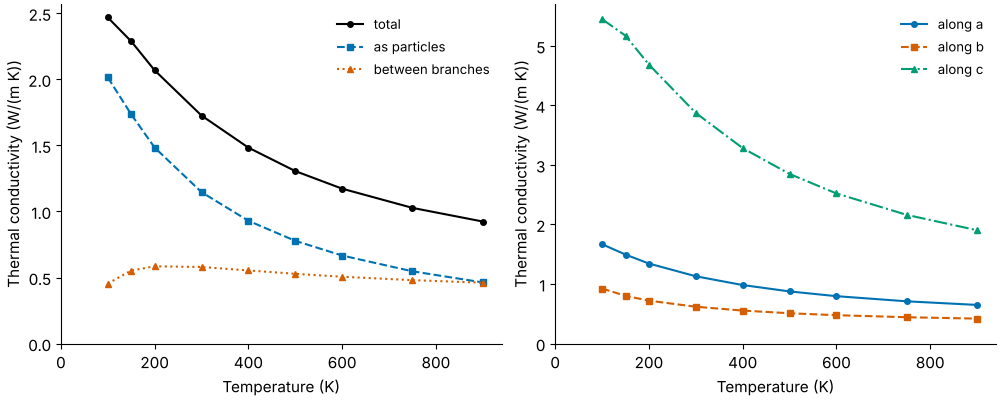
The lattice's thermal conductivity of F2, from the first run (on a mesh, with Lorentzian lines), as the mean over directions with its two parts (left), and in total along the conventional cell's axes (right).

### Which phonons carry it

| Frequency (THz) | Particle conductivity at 300 K (mW/(m K)) |
| --- | --- |
| 0.00 to 1.08 | 104.3 |
| 1.08 to 2.17 | 70.2 |
| 2.17 to 3.25 | 87.3 |
| 3.25 to 4.33 | 151.0 |
| 4.33 to 5.42 | 166.2 |
| 5.42 to 6.50 | 233.9 |
| 6.50 to 7.59 | 57.6 |
| 7.59 to 8.67 | 49.7 |
| 8.67 to 9.75 | 31.6 |
| 9.75 to 10.84 | 3.6 |
| 10.84 to 11.92 | 0.0 |
| 11.92 to 13.00 | 0.1 |
| 13.00 to 14.09 | 2.1 |
| 14.09 to 15.17 | 0.2 |
| 15.17 to 16.25 | 55.9 |
| 16.25 to 17.34 | 30.6 |
| 17.34 to 18.42 | 10.2 |
| 18.42 to 19.51 | 10.7 |
| 19.51 to 20.59 | 27.3 |
| 20.59 to 21.67 | 53.8 |

| Mean free path up to (nm) | Share of the particle conductivity |
| --- | --- |
| 0.48 | 0.8% |
| 0.96 | 3.1% |
| 1.9 | 10.3% |
| 3.9 | 31.6% |
| 7.7 | 79.7% |
| 15 | 98.8% |

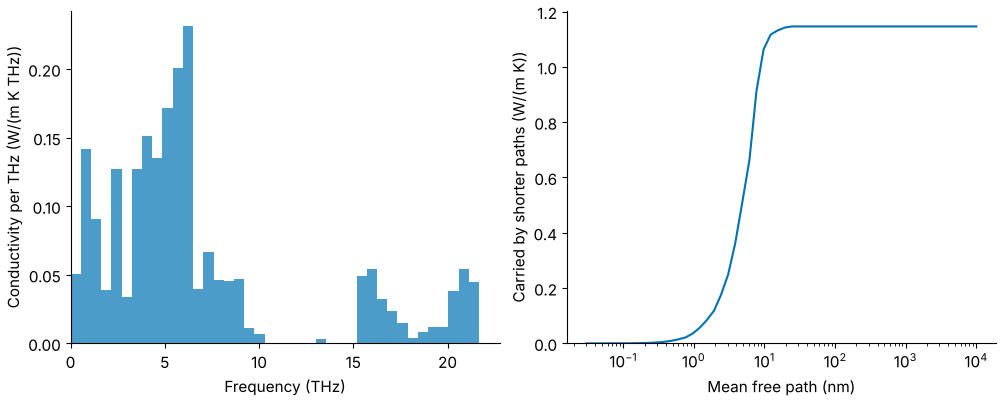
Which phonons of F2 carry the particle part of the conductivity at 300 K, by frequency (left) and accumulated over mean free path (right). Half of it comes from under 5.4 THz, and half from paths shorter than 5.4 nm.

Walls a distance L apart add a rate of about v/L to each mode. This is the mean conductivity with them, taking the terms between branches as unchanged, beside that of an isotopically pure crystal.

| T (K) | Large crystal | L = 10 nm | L = 30 nm | L = 100 nm | L = 1,000 nm | No isotopes |
| --- | --- | --- | --- | --- | --- | --- |
| 100 | 2.47 | 1.29 | 1.78 | 2.18 | 2.43 | 2.92 |
| 300 | 1.73 | 1.34 | 1.55 | 1.67 | 1.72 | 1.83 |
| 600 | 1.17 | 1.03 | 1.12 | 1.15 | 1.17 | 1.20 |

### Convergence

At 300 K, as means over directions in W/(m K):

| Run | Wave vectors | Range of the constants (Å) | As particles | Between branches | Total |
| --- | --- | --- | --- | --- | --- |
| Main | 160 | 6.21 | 1.146 | 0.580 | 1.726 |
| Coarser mesh | 72 | 6.21 | 1.241 | 0.533 | 1.774 |
| Coarser mesh and shorter range | 72 | 5.09 | 1.231 | 0.525 | 1.756 |

The bar below also uses the test against r²SCAN+rVV10 that was made for the thermal expansion, in which the potential's harmonic forces were 1.02 times DFT's, and its anharmonic ones 1.02 times.

The runs' differences give an error bar on the mean at 300 K. Where the finer mesh gives more, what a mesh misses is taken to go as its spacing. The particle part goes as the harmonic constants to the power 3.5, over the square of the cubic ones, and the coherence roughly as the root of the harmonic ones. Scaling each set to match DFT's forces gives the last two rows.

| Source | Arithmetic | Change (W/(m K)) |
| --- | --- | --- |
| Mesh | 1.774 − 1.726 | 0.048 |
| Range of the constants | 1.756 − 1.774 | −0.018 |
| The potential against DFT, in the particle part | 1.146 × (1.02²/1.02^3.5 − 1) | −0.034 |
| The potential against DFT, in the coherence | 0.580 × (1/√1.02 − 1) | −0.006 |

The root of the sum of their squares is 0.062 W/(m K).

A finite mesh misses the longest sound waves, and relaxation times treat collisions that keep the crystal momentum as if they resisted the flow. Both tend to make the value too low, and leaving out four-phonon scattering and defects makes it too high.

## The polymorph's values

At 300 K the mean is 1.73 ± 0.06 W/(m K). That bar is the mean's alone, and covers the mesh and the range of the third-order constants, and the potential's difference from DFT. It doesn't cover the harmonic supercell's size, four-phonon scattering, the shift of frequencies with temperature or defects, which may matter more.

At 300 K F2 conducts 1.13, 0.619 and 3.87 W/(m K) along its conventional axes a, b and c. Half of its particle part comes from mean free paths under 5.4 nm, and grains of 30 nm would bring the mean down to 1.55 W/(m K).

The formula for the coherence counts beating within one layer, chain or molecular unit as flow, even where no force joins that unit to the next. So it can overstate the conductivity across weak bonds, and with it the mean, which the bar doesn't cover. In F2 50% of the rms force at 600 K isn't harmonic, so its values at that temperature and above are rough. For Se in F2 42% of the rms force isn't harmonic at 300 K, so that element's motion is rough from there. No separate long-range electric term is added to the phonons, so the splitting of longitudinal from transverse optical modes is missing at Γ and rough near it. The values are for a perfect crystal, and assume that the phase survives at each temperature.


These are the first run's values, on a mesh. Those of the later run, with no mesh, replace them.

## Warnings and later runs

These are from the report's output for this calculation, and apply here too.

The mesh misses the longest sound waves, which its part of the bar doesn't cover.

Further known sources of error: the mesh of k-points or wave vectors.
